# Growing a film: the amorphous limit and substrates: BaCaPb4Br2O5, polymorph F1

The nominal charges in BaCaPb4Br2O5 are Ba +2, Ca +2, Pb +2, Br -1 and O -2.

Five copies of S1, of 104 atoms each, were melted in the learned potential at 2500 K, which is superheated and no melting point, and held there for 8 ps. Each liquid was relaxed as it stood, and also cooled from 1875 to 500 K at 43 K/ps and then relaxed.

To melt it, the crystal was expanded and heated in steps. The slowest element's mean square displacement in each step, as the median of the five, and then in each held liquid over its second half:
```
1200 K  0.41 Å²
1600 K  0.74 Å²
2000 K  1.43 Å²
2500 K  5.77 Å²
in the liquids: 7.8 11.5 8.3 13.0 11.3 Å²
```

Energies in meV/atom at 0 K. Strongest Bragg peak (S1 has 0.92; above 0.5 not counted as a glass). Share of the nominal anions bonded to another one.
```
melt  quench   E - E(S1)  V/V(S1)  Bragg peak  paired anions
   1  at once     +145.9     1.06        0.20           0.00
   2  at once     +138.4     1.07        0.22           0.00
   3  at once     +155.5     1.12        0.23           0.00
   4  at once     +137.7     1.09        0.19           0.00
   5  at once     +139.1     1.07        0.20           0.00
   1  cooled      +100.2     1.10        0.20           0.00
   2  cooled       +94.4     1.08        0.21           0.00
   3  cooled      +108.7     1.11        0.20           0.00
   4  cooled      +102.2     1.07        0.25           0.00
   5  cooled      +111.3     1.12        0.17           0.00
at once: 5 glasses, lowest +137.7, mean +143.3, standard deviation 7.6
cooled: 5 glasses, lowest +94.4, mean +103.4, standard deviation 6.8
```

The samples are small and were cooled in picoseconds, so a real amorphous film would lie lower, and the limit is an upper bound. The standard deviation is between melts, and leaves out the error of the potential. Only lattices were compared, with nothing calculated of the interface or of reactions at it. Matches in large cells often arise by chance.

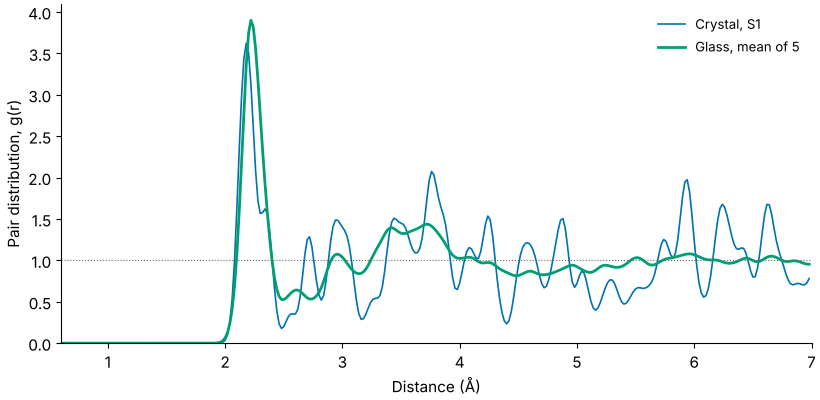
The pair distribution of all atoms in S1 and in the cooled glasses, broadened by 0.05 Å.

Each close polymorph's matches follow. Planes are indexed in the conventional cell on the first line, and a positive strain stretches the film.

```
F1: Pnma, a b c 13.258 15.151 5.965, angles 90.0 90.0 90.0, from DFT, at this ordering's positions with shared sites taken as one
substrate  face        film plane  cells, film:substrate  area (Å²)  film's strains (%)
MgF2       (1 1 0)     (0 1 0)                       1:4       78.8  +1.60 -1.97
TiO2       (1 1 0)     (0 1 0)                       1:4       76.5  -1.04 -2.24
MgO        (0 0 1)     (1 0 0)                      1:10       87.6  -0.74 -2.31
Au         (1 1 1)     (1 0 0)                      1:12       87.5  -0.50 -2.72
substrates that match: 4 of 29
```

```
F3: P-1, a b c 6.920 12.240 13.962, angles 91.9 90.9 90.6, from DFT, at this ordering's positions with shared sites taken as one
substrate  face        film plane  cells, film:substrate  area (Å²)  film's strains (%)
Ge         (1 1 1)     (0 0 1)                       1:6       83.1  +0.20 -2.13
GaAs       (1 1 1)     (0 0 1)                       1:6       82.9  +0.11 -2.21
substrates that match: 2 of 29
```

Those substrates' conventional cells, in Å, as relaxed in r²SCAN+rVV10:
```
MgF2     P4_2/mnm  4.595 4.595 3.030
TiO2     P4_2/mnm  4.583 4.583 2.951
MgO      Fm-3m     4.187 4.187 4.187
Au       Fm-3m     4.103 4.103 4.103
Ge       Fd-3m     5.654 5.654 5.654
GaAs     F-43m     5.649 5.649 5.649
```
